# Band edges against the vacuum: La2CeZn3Pb3Br21, polymorph F1

The nominal charges in La2CeZn3Pb3Br21 are La +3, Ce +3, Zn +2, Pb +2 and Br -1.

## Set-up

The slabs are cut from F1-1, the ordering of polymorph F1 that stands for the most weight at 300 K, 99%. All the spins start parallel. No other order or filling of the orbitals was tried in the slabs. U is 7.1 eV on Ce, as calculated for this crystal. The crystal's cell and atoms were relaxed without U, and are kept. The slabs are those of the surface energies, with the same indices.

A crystal's levels have no zero of their own, so a slab ties them to the vacuum. A thin slab's own levels are moved by its faces and by confinement, so the crystal's edges are carried into it instead, by the potential at the cores of the atoms in its middle. The ionisation energy runs from the valence top to the vacuum, and the electron affinity from the conduction bottom. Both depend on the face, through its dipole.

## The crystal

In r²SCAN+rVV10+U on a 2×2×2 mesh, VASP printed the potential at each atom's core, and the levels at the k-points of the two edges:

```
 average (electrostatic) potential at core
       1 -71.7495       2 -71.8007       3 -71.7592       4 -71.8020       5 -71.7511
       6 -71.8004       7 -67.8369       8 -67.4679       9 -67.8306      10 -67.7473
      11 -67.9082      12 -68.1287      13 -67.8800      14 -68.4380      15 -68.1875
      16 -68.0880      17 -67.8223      18 -68.0700      19 -67.8114      20 -68.0301
      21 -67.8348      22 -67.4689      23 -67.8576      24 -67.7361      25 -67.9174
      26 -68.1317      27 -67.8590      28 -68.4444      29 -68.1667      30 -68.1020
      31 -67.8149      32 -68.0692      33 -67.9543      34 -68.0388      35 -67.8420
      36 -67.4724      37 -67.8299      38 -67.7475      39 -67.9163      40 -68.1333
      41 -67.8689      42 -68.4437      43 -68.1855      44 -68.0997      45 -67.9551
      46 -68.0630      47 -67.9527      48 -68.0041      49-136.6897      50-136.5598
      51-136.6740      52-136.5675      53 -91.1836      54 -91.0607      55 -59.6584
      56 -59.4852      57 -59.6654      58 -59.4852      59 -59.6578      60 -59.4871

 spin component 1
 k-point     7 :       0.0000    0.5000    0.5000
  band No.  band energies     occupation 
    264       0.6593      1.00000
    265       0.7049      1.00000
    266       0.7808      1.00000
    267       4.3620      0.00000
    268       4.3754      0.00000
    269       4.3982      0.00000

 spin component 1
 k-point     3 :       0.0000    0.5000    0.0000
  band No.  band energies     occupation 
    264       0.6349      1.00000
    265       0.7742      1.00000
    266       0.7762      1.00000
    267       4.3511      0.00000
    268       4.3716      0.00000
    269       4.3947      0.00000
```

The highest filled level is 0.781 eV and the lowest empty one 4.351, on the crystal's own zero. The gap on this mesh is 3.570 eV.

## The (001) face

The slab has 60 atoms in 1 repeat of the crystal, and as cut is 14.3 Å thick. No thicker one was run in DFT.

This is VASP's electrostatic energy of an electron, averaged over planes, on the slab's own zero. Each pair is a height above the slab's middle in Å and the energy in eV.

```
−14.45 4.025; −13.95 4.025; −13.45 4.026; −12.95 4.026; −12.45 4.026; −11.95 4.026; −11.45 4.027; −10.95 4.027; −10.45 4.027; −9.95 4.027; −9.45 4.026; −8.95 4.019; −8.45 3.979; −7.95 3.788; −7.45 2.881; −6.95 1.470; −6.45 −0.797; −5.95 −2.557; −5.45 −4.081; −4.95 −6.527; −4.45 −8.399; −3.95 −6.888; −3.45 −4.145; −2.95 −2.715; −2.45 −2.108; −1.95 −2.795; −1.45 −2.969; −0.95 −3.093; −0.45 −4.556; 0.05 −8.356; 0.55 −9.156; 1.05 −5.328; 1.55 −2.905; 2.05 −2.316; 2.55 −2.089; 3.05 −2.684; 3.55 −3.533; 4.05 −3.275; 4.55 −5.615; 5.05 −8.966; 5.55 −7.637; 6.05 −3.431; 6.55 −0.709; 7.05 0.082; 7.55 1.341; 8.05 2.856; 8.55 3.637; 9.05 3.793; 9.55 3.825; 10.05 3.832; 10.55 3.834; 11.05 3.834; 11.55 3.835; 12.05 3.835; 12.55 3.835; 13.05 3.835; 13.55 3.835; 14.05 3.835; 14.55 3.835
```

The vacuum level, read 1.5 Å from the cell's edge, is 4.026 eV below the slab and 3.835 above it. It changes by 0.000 eV over the next 0.7 Å inward.

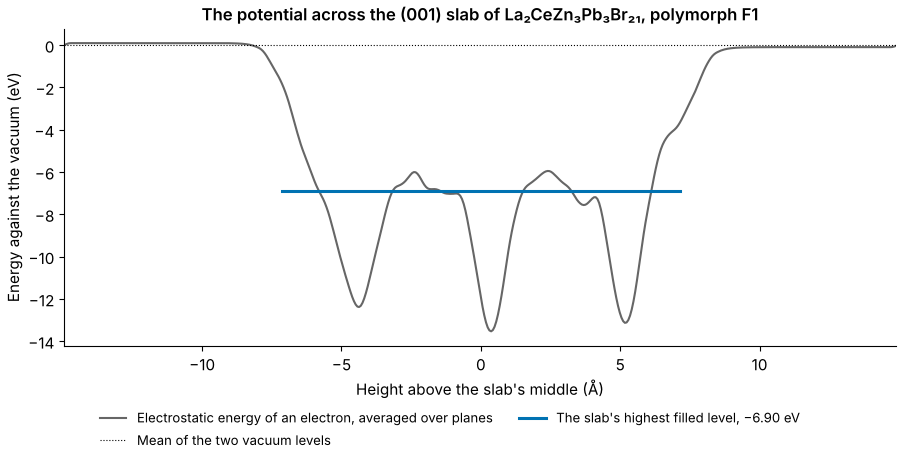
The potential across the (001) slab in r²SCAN+rVV10+U, with the slab's own highest filled level.

VASP printed the potential at each atom's core, and the levels at the k-points of the slab's highest filled one and its lowest empty one:

```
 average (electrostatic) potential at core
       1 -76.0917       2 -76.3265       3 -76.2712       4 -76.2063       5 -76.0280
       6 -75.9058       7 -70.6345       8 -71.9069       9 -71.9808      10 -71.9722
      11 -72.1012      12 -72.2369      13 -72.6472      14 -72.5217      15 -72.1647
      16 -72.2902      17 -72.2183      18 -72.5158      19 -72.3699      20 -72.1690
      21 -72.2575      22 -71.8487      23 -72.6276      24 -73.1715      25 -72.4229
      26 -72.2723      27 -72.3004      28 -72.2757      29 -72.5041      30 -72.7547
      31 -72.1175      32 -72.1934      33 -72.0756      34 -71.9872      35 -72.4805
      36 -72.7340      37 -72.1634      38 -72.1664      39 -72.4397      40 -72.0976
      41 -72.1282      42 -72.1319      43 -72.1483      44 -71.9655      45 -72.2113
      46 -72.1276      47 -70.8457      48 -71.5661      49-140.9006      50-141.1497
      51-141.1071      52-140.9093      53 -95.6963      54 -95.0626      55 -63.9800
      56 -63.8275      57 -64.0076      58 -64.0185      59 -63.2906      60 -64.1385

 spin component 1
 k-point     2 :       0.5000    0.0000    0.0000
  band No.  band energies     occupation 
    264      -3.1434      1.00000
    265      -3.1406      1.00000
    266      -2.9687      1.00000
    267      -0.1064      0.00000
    268      -0.0491      0.00000
    269      -0.0379      0.00000
```

The potential at each atom's core, in eV, is compared with that at the same site of the crystal. The atoms marked as inner give the shift between the two zeros, and the others show how far the face's influence reaches.

| Atom | Height (Å) | In the slab | In the crystal | Shift | Inner |
| --- | --- | --- | --- | --- | --- |
| Br 7 | −6.97 | −70.635 | −67.468 | −3.167 |  |
| Br 8 | −6.36 | −71.907 | −67.747 | −4.160 |  |
| Br 10 | −6.10 | −71.972 | −67.917 | −4.055 |  |
| Br 9 | −5.96 | −71.981 | −68.132 | −3.849 |  |
| Br 11 | −5.70 | −72.101 | −68.167 | −3.934 |  |
| Br 12 | −5.37 | −72.237 | −67.835 | −4.402 |  |
| Br 14 | −4.90 | −72.522 | −67.953 | −4.569 |  |
| Zn 1 | −4.70 | −76.092 | −71.759 | −4.332 |  |
| Br 13 | −4.70 | −72.647 | −67.858 | −4.790 |  |
| Pb 55 | −4.58 | −63.980 | −59.658 | −4.322 |  |
| Ce 53 | −4.42 | −95.696 | −91.184 | −4.513 |  |
| Ce 54 | −4.38 | −95.063 | −91.061 | −4.002 |  |
| Pb 56 | −4.36 | −63.828 | −59.485 | −4.342 |  |
| Zn 2 | −4.03 | −76.326 | −71.802 | −4.524 |  |
| Br 15 | −3.98 | −72.165 | −68.070 | −4.095 |  |
| Br 16 | −3.78 | −72.290 | −68.444 | −3.846 |  |
| Br 17 | −3.35 | −72.218 | −67.859 | −4.359 |  |
| Br 18 | −2.98 | −72.516 | −68.088 | −4.428 |  |
| Br 19 | −2.59 | −72.370 | −67.815 | −4.555 | yes |
| Br 20 | −2.42 | −72.169 | −67.469 | −4.700 | yes |
| Br 21 | −2.33 | −72.257 | −68.004 | −4.253 | yes |
| Zn 3 | −1.54 | −76.271 | −71.751 | −4.520 | yes |
| Br 22 | −1.49 | −71.849 | −67.736 | −4.113 | yes |
| Br 23 | −1.48 | −72.628 | −68.133 | −4.494 | yes |
| Br 24 | −1.45 | −73.171 | −67.916 | −5.255 | yes |
| Br 25 | −1.00 | −72.423 | −68.186 | −4.237 | yes |
| Zn 4 | −0.27 | −76.206 | −71.800 | −4.406 | yes |
| Br 26 | −0.24 | −72.272 | −67.842 | −4.430 | yes |
| Br 27 | 0.12 | −72.300 | −67.830 | −4.471 | yes |
| Br 28 | 0.13 | −72.276 | −67.955 | −4.321 | yes |
| Pb 57 | 0.22 | −64.008 | −59.658 | −4.349 | yes |
| La 49 | 0.29 | −140.901 | −136.674 | −4.227 | yes |
| La 50 | 0.46 | −141.150 | −136.567 | −4.582 | yes |
| Br 29 | 0.69 | −72.504 | −68.069 | −4.435 | yes |
| Pb 58 | 0.79 | −64.019 | −59.485 | −4.533 | yes |
| Br 30 | 0.90 | −72.755 | −68.444 | −4.311 | yes |
| Br 31 | 1.25 | −72.118 | −67.869 | −4.249 | yes |
| Br 32 | 1.87 | −72.193 | −68.102 | −4.091 | yes |
| Br 33 | 2.13 | −72.076 | −67.811 | −4.264 | yes |
| Br 34 | 2.31 | −71.987 | −67.472 | −4.515 | yes |
| Br 35 | 2.38 | −72.481 | −68.030 | −4.450 | yes |
| Br 36 | 3.23 | −72.734 | −67.748 | −4.986 |  |
| Zn 5 | 3.25 | −76.028 | −71.749 | −4.279 |  |
| Br 37 | 3.31 | −72.163 | −68.129 | −4.035 |  |
| Br 38 | 3.46 | −72.166 | −67.908 | −4.258 |  |
| Br 39 | 3.70 | −72.440 | −68.188 | −4.252 |  |
| Br 40 | 4.09 | −72.098 | −67.837 | −4.261 |  |
| Zn 6 | 4.50 | −75.906 | −71.801 | −4.105 |  |
| La 51 | 5.00 | −141.107 | −136.690 | −4.417 |  |
| Br 42 | 5.06 | −72.132 | −67.954 | −4.178 |  |
| Br 41 | 5.06 | −72.128 | −67.831 | −4.298 |  |
| La 52 | 5.15 | −140.909 | −136.560 | −4.350 |  |
| Pb 60 | 5.27 | −64.138 | −59.487 | −4.651 |  |
| Pb 59 | 5.40 | −63.291 | −59.665 | −3.625 |  |
| Br 43 | 5.53 | −72.148 | −68.063 | −4.085 |  |
| Br 44 | 5.58 | −71.966 | −68.438 | −3.528 |  |
| Br 45 | 5.96 | −72.211 | −67.880 | −4.331 |  |
| Br 46 | 6.59 | −72.128 | −68.100 | −4.028 |  |
| Br 48 | 7.11 | −71.566 | −68.039 | −3.527 |  |
| Br 47 | 7.44 | −70.846 | −67.822 | −3.023 |  |

The 23 inner atoms' mean shift is −4.424 eV, with a scatter of 0.222 about a slope that, if it went on, would drop 0.33 eV from the middle to a side.

No band edges are taken from this face, since its two sides differ, and its middle holds a field of about 0.05 V/Å, in a slab 14 Å thick. Its own highest filled level lies 6.99 and 6.80 eV under the vacuum below and above.

## The (010) face

The slab has 60 atoms in 1 repeat of the crystal, and as cut is 11.9 Å thick. No thicker one was run in DFT.

This is VASP's electrostatic energy of an electron, averaged over planes, on the slab's own zero. Each pair is a height above the slab's middle in Å and the energy in eV.

```
−13.28 2.994; −12.78 2.994; −12.28 2.994; −11.78 2.994; −11.28 2.994; −10.78 2.994; −10.28 2.994; −9.78 2.994; −9.28 2.994; −8.78 2.994; −8.28 2.992; −7.78 2.980; −7.28 2.922; −6.78 2.611; −6.28 1.708; −5.78 −0.018; −5.28 −2.641; −4.78 −4.530; −4.28 −4.613; −3.78 −5.160; −3.28 −5.166; −2.78 −4.776; −2.28 −4.994; −1.78 −5.311; −1.28 −5.199; −0.78 −4.957; −0.28 −5.649; 0.22 −6.218; 0.72 −5.057; 1.22 −4.350; 1.72 −4.715; 2.22 −4.227; 2.72 −3.976; 3.22 −4.882; 3.72 −5.350; 4.22 −3.699; 4.72 −1.828; 5.22 −1.693; 5.72 −0.723; 6.22 0.971; 6.72 3.104; 7.22 3.628; 7.72 3.732; 8.22 3.753; 8.72 3.757; 9.22 3.758; 9.72 3.758; 10.22 3.758; 10.72 3.758; 11.22 3.758; 11.72 3.758; 12.22 3.758; 12.72 3.758; 13.22 3.758
```

The vacuum level, read 1.5 Å from the cell's edge, is 2.994 eV below the slab and 3.758 above it. It changes by 0.000 eV over the next 0.7 Å inward.

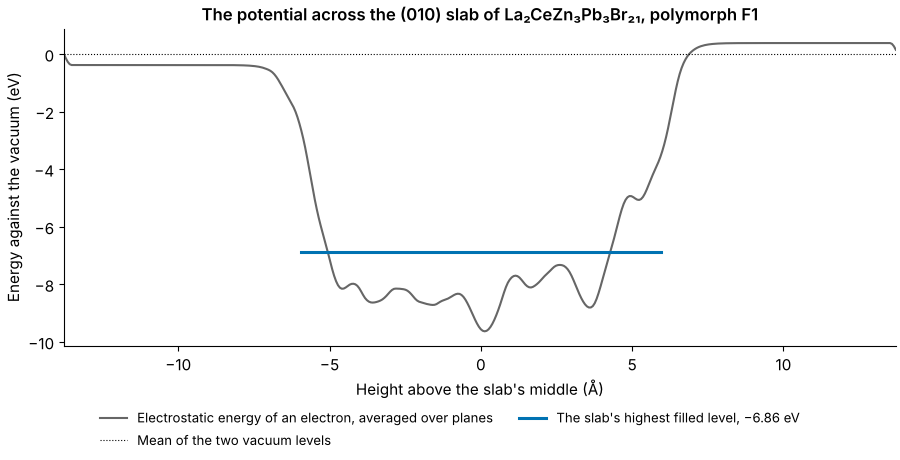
The potential across the (010) slab in r²SCAN+rVV10+U, with the slab's own highest filled level. The step at the cell's edge is the dipole correction.

VASP printed the potential at each atom's core, and the levels at the k-points of the slab's highest filled one and its lowest empty one:

```
 average (electrostatic) potential at core
       1 -76.8617       2 -77.1099       3 -76.9744       4 -76.6554       5 -76.5599
       6 -76.9372       7 -72.6597       8 -72.5024       9 -72.5488      10 -73.2545
      11 -72.9628      12 -72.4900      13 -72.4917      14 -72.7125      15 -73.1237
      16 -73.2999      17 -72.6857      18 -72.8852      19 -73.0829      20 -73.2242
      21 -73.0689      22 -73.0636      23 -73.4142      24 -73.5105      25 -74.0404
      26 -72.8554      27 -73.1399      28 -73.3660      29 -72.4926      30 -72.8392
      31 -72.7699      32 -72.3133      33 -72.6052      34 -72.5857      35 -73.2134
      36 -73.0429      37 -72.5661      38 -73.4329      39 -72.5858      40 -72.2213
      41 -72.9862      42 -71.7221      43 -71.0199      44 -72.0513      45 -71.8409
      46 -72.6065      47 -71.7841      48 -71.4024      49-141.7317      50-141.8493
      51-141.6345      52-140.8684      53 -96.1881      54 -94.9778      55 -64.8357
      56 -64.8435      57 -64.6867      58 -64.3452      59 -64.1031      60 -64.5471

 spin component 2
 k-point     1 :       0.0000    0.0000    0.0000
  band No.  band energies     occupation 
    264      -3.6290      1.00000
    265      -3.6064      1.00000
    266      -3.4861      1.00000
    267      -0.7994      0.00000
    268      -0.7848      0.00000
    269      -0.7595      0.00000

 spin component 2
 k-point     2 :       0.5000    0.0000    0.0000
  band No.  band energies     occupation 
    264      -3.6146      1.00000
    265      -3.5843      1.00000
    266      -3.5143      1.00000
    267      -0.8072      0.00000
    268      -0.7945      0.00000
    269      -0.7517      0.00000
```

The potential at each atom's core, in eV, is compared with that at the same site of the crystal. The atoms marked as inner give the shift between the two zeros, and the others show how far the face's influence reaches.

| Atom | Height (Å) | In the slab | In the crystal | Shift | Inner |
| --- | --- | --- | --- | --- | --- |
| Br 7 | −6.00 | −72.660 | −67.831 | −4.829 |  |
| Br 9 | −5.27 | −72.549 | −67.747 | −4.802 |  |
| Br 8 | −5.18 | −72.502 | −68.063 | −4.439 |  |
| Br 10 | −4.95 | −73.254 | −68.444 | −4.811 |  |
| Br 11 | −4.91 | −72.963 | −67.908 | −5.055 |  |
| Br 13 | −4.90 | −72.492 | −68.167 | −4.325 |  |
| Zn 1 | −4.51 | −76.862 | −71.749 | −5.112 |  |
| Br 12 | −4.32 | −72.490 | −67.859 | −4.631 |  |
| Br 14 | −4.19 | −72.713 | −68.133 | −4.579 |  |
| Pb 55 | −4.01 | −64.836 | −59.487 | −5.349 |  |
| La 49 | −3.62 | −141.732 | −136.560 | −5.172 |  |
| Ce 53 | −3.60 | −96.188 | −91.184 | −5.005 |  |
| Br 15 | −3.12 | −73.124 | −67.472 | −5.651 |  |
| Pb 56 | −3.08 | −64.844 | −59.658 | −5.186 |  |
| Br 16 | −2.88 | −73.300 | −68.100 | −5.200 |  |
| Zn 2 | −2.70 | −77.110 | −71.800 | −5.309 |  |
| Br 17 | −2.56 | −72.686 | −67.837 | −4.849 |  |
| Br 18 | −2.20 | −72.885 | −67.830 | −5.055 | yes |
| Br 19 | −2.03 | −73.083 | −67.815 | −5.268 | yes |
| Zn 3 | −1.94 | −76.974 | −71.751 | −5.223 | yes |
| Br 20 | −1.70 | −73.224 | −68.069 | −5.155 | yes |
| Br 21 | −1.68 | −73.069 | −68.039 | −5.030 | yes |
| Br 22 | −1.56 | −73.064 | −67.953 | −5.111 | yes |
| Br 23 | −1.48 | −73.414 | −67.748 | −5.667 | yes |
| Br 24 | −1.09 | −73.510 | −68.444 | −5.066 | yes |
| Br 25 | −1.03 | −74.040 | −67.916 | −6.124 | yes |
| Br 26 | −0.69 | −72.855 | −67.880 | −4.975 | yes |
| Br 27 | −0.43 | −73.140 | −68.188 | −4.952 | yes |
| Br 28 | −0.40 | −73.366 | −68.132 | −5.234 | yes |
| Pb 57 | −0.24 | −64.687 | −59.485 | −5.202 | yes |
| La 50 | 0.15 | −141.849 | −136.690 | −5.160 | yes |
| La 51 | 0.27 | −141.635 | −136.567 | −5.067 | yes |
| Zn 4 | 0.36 | −76.655 | −71.802 | −4.853 | yes |
| Pb 58 | 0.45 | −64.345 | −59.665 | −4.680 | yes |
| Br 29 | 0.87 | −72.493 | −67.469 | −5.024 | yes |
| Br 30 | 0.90 | −72.839 | −68.102 | −4.737 | yes |
| Br 31 | 1.23 | −72.770 | −67.842 | −4.928 | yes |
| Br 32 | 1.55 | −72.313 | −67.858 | −4.456 | yes |
| Br 33 | 1.71 | −72.605 | −67.822 | −4.783 | yes |
| Zn 5 | 1.82 | −76.560 | −71.759 | −4.801 | yes |
| Br 37 | 2.01 | −72.566 | −67.736 | −4.830 |  |
| Br 34 | 2.06 | −72.586 | −68.070 | −4.516 | yes |
| Br 35 | 2.09 | −73.213 | −68.030 | −5.183 | yes |
| Br 36 | 2.20 | −73.043 | −67.954 | −5.089 | yes |
| Br 38 | 2.73 | −73.433 | −68.438 | −4.995 |  |
| Br 39 | 2.97 | −72.586 | −67.917 | −4.668 |  |
| Br 41 | 3.28 | −72.986 | −68.186 | −4.801 |  |
| Br 40 | 3.32 | −72.221 | −67.869 | −4.352 |  |
| Br 42 | 3.41 | −71.722 | −68.129 | −3.593 |  |
| Pb 59 | 3.47 | −64.103 | −59.485 | −4.618 |  |
| Zn 6 | 3.68 | −76.937 | −71.801 | −5.136 |  |
| La 52 | 3.90 | −140.868 | −136.674 | −4.194 |  |
| Ce 54 | 4.05 | −94.978 | −91.061 | −3.917 |  |
| Pb 60 | 4.43 | −64.547 | −59.658 | −4.889 |  |
| Br 44 | 4.77 | −72.051 | −68.088 | −3.963 |  |
| Br 45 | 4.84 | −71.841 | −67.835 | −4.006 |  |
| Br 43 | 5.60 | −71.020 | −67.468 | −3.552 |  |
| Br 47 | 5.67 | −71.784 | −68.004 | −3.780 |  |
| Br 46 | 5.71 | −72.606 | −67.811 | −4.795 |  |
| Br 48 | 5.90 | −71.402 | −67.955 | −3.447 |  |

The 26 inner atoms' mean shift is −5.051 eV, with a scatter of 0.279 about a slope that, if it went on, would drop 0.73 eV from the middle to a side.

No band edges are taken from this face, since its two sides differ, and its middle holds a field of about 0.1 V/Å, in a slab 12 Å thick. Its own highest filled level lies 6.48 and 7.24 eV under the vacuum below and above.

## Limits

The faces are clean and in vacuum. Water, adsorbates or another termination add dipoles, which would move these levels. Spin–orbit coupling is left out, and would move an edge that lies on a heavy element. An edge that lies in a shell with a U moves with that U, whose own error isn't in the bar, and multiplets are left out. (001) gives no band edges, since its two sides differ, and its middle holds a field of about 0.05 V/Å, in a slab 14 Å thick. (010) gives no band edges, since its two sides differ, and its middle holds a field of about 0.1 V/Å, in a slab 12 Å thick.
